# Local structure and the atoms' vibrations: FrMnCl3, polymorph S46

The nominal charges in FrMnCl3 are Fr +1, Mn +2 and Cl -1.

The potential here is PET-MAD (pet-mad-s v1.6.0), an open one that learned r²SCAN and covers these elements. It has no spin–orbit coupling, and no bar covers that. Fr is given a mass of 223.02, and the heat and damage of radioactive decay are left out.

Total scattering and X-ray absorption fine structure see distances between atoms, blurred by vibration. Neighbours tend to move together, so the blur is less than their separate motions would give. For two atoms joined by the unit vector d, the mean square relative displacement is σ² = d·U₁·d + d·U₂·d − 2⟨(d·u₁)(d·u₂)⟩, where U is an atom's own mean square displacement and the last term is summed over all the phonons with their phases.

## Polymorph S46

The phonons are PET-MAD's, from a supercell of 200 atoms and a mesh of 12×12×12 wave vectors. Distances are those of its static structure, with no thermal expansion.

### Near contacts

Each row is a set of contacts that symmetry makes equal, in the first shell of its two elements. Two elements are listed if their shortest distance is within 1.25 times the larger of their nearest-neighbour distances. A shell ends at the widest gap in their distances that begins within 1.35 times the shortest. σ² is in Å². The last column is the share of the two atoms' separate motion at 300 K that their moving together removes.

| Pair | Length (Å) | In the primitive cell | σ² at 20 K | σ² at 100 K | σ² at 200 K | σ² at 300 K | σ² at 450 K | σ² at 600 K | Correlation |
| --- | --- | --- | --- | --- | --- | --- | --- | --- | --- |
| Mn–Cl | 2.355 | 1 | 0.0031 | 0.0033 | 0.0044 | 0.0059 | 0.0084 | 0.0109 | 79% |
| Mn–Cl | 2.355 | 1 | 0.0031 | 0.0033 | 0.0044 | 0.0059 | 0.0083 | 0.0109 | 78% |
| Mn–Cl | 2.356 | 1 | 0.0031 | 0.0033 | 0.0044 | 0.0059 | 0.0084 | 0.0110 | 80% |
| Mn–Cl | 2.356 | 1 | 0.0031 | 0.0033 | 0.0044 | 0.0058 | 0.0083 | 0.0108 | 79% |
| Mn–Cl | 2.357 | 1 | 0.0031 | 0.0033 | 0.0044 | 0.0059 | 0.0084 | 0.0109 | 77% |
| Mn–Cl | 2.357 | 1 | 0.0031 | 0.0033 | 0.0044 | 0.0059 | 0.0083 | 0.0108 | 78% |
| Mn–Cl | 2.357 | 1 | 0.0031 | 0.0033 | 0.0044 | 0.0059 | 0.0083 | 0.0108 | 80% |
| Mn–Cl | 2.358 | 1 | 0.0031 | 0.0033 | 0.0044 | 0.0059 | 0.0084 | 0.0110 | 77% |
| Mn–Cl | 2.360 | 1 | 0.0031 | 0.0033 | 0.0045 | 0.0060 | 0.0084 | 0.0110 | 79% |
| Mn–Cl | 2.361 | 1 | 0.0031 | 0.0033 | 0.0045 | 0.0060 | 0.0084 | 0.0110 | 78% |
| Mn–Cl | 2.361 | 1 | 0.0031 | 0.0033 | 0.0045 | 0.0060 | 0.0084 | 0.0110 | 79% |
| Mn–Cl | 2.361 | 1 | 0.0031 | 0.0034 | 0.0045 | 0.0060 | 0.0086 | 0.0112 | 77% |
| Fr–Cl | 3.609 | 1 | 0.0046 | 0.0095 | 0.0174 | 0.0255 | 0.0379 | 0.0504 | 29% |
| Fr–Cl | 3.616 | 1 | 0.0047 | 0.0100 | 0.0183 | 0.0270 | 0.0401 | 0.0533 | 29% |
| Fr–Cl | 3.617 | 1 | 0.0054 | 0.0101 | 0.0184 | 0.0270 | 0.0401 | 0.0533 | 37% |
| Fr–Cl | 3.617 | 1 | 0.0053 | 0.0099 | 0.0179 | 0.0264 | 0.0392 | 0.0521 | 37% |
| Fr–Cl | 3.620 | 1 | 0.0047 | 0.0101 | 0.0185 | 0.0272 | 0.0405 | 0.0538 | 31% |
| Fr–Cl | 3.623 | 1 | 0.0045 | 0.0088 | 0.0159 | 0.0234 | 0.0347 | 0.0461 | 25% |
| Fr–Cl | 3.624 | 1 | 0.0048 | 0.0104 | 0.0191 | 0.0281 | 0.0418 | 0.0556 | 30% |
| Fr–Cl | 3.625 | 1 | 0.0044 | 0.0087 | 0.0156 | 0.0229 | 0.0339 | 0.0451 | 26% |
| Fr–Cl | 3.628 | 1 | 0.0046 | 0.0096 | 0.0174 | 0.0256 | 0.0380 | 0.0505 | 28% |
| Fr–Cl | 3.629 | 1 | 0.0055 | 0.0104 | 0.0189 | 0.0278 | 0.0413 | 0.0549 | 35% |
| Fr–Cl | 3.631 | 1 | 0.0055 | 0.0107 | 0.0195 | 0.0287 | 0.0427 | 0.0568 | 35% |
| Fr–Cl | 3.631 | 1 | 0.0057 | 0.0114 | 0.0209 | 0.0308 | 0.0459 | 0.0610 | 38% |
| Fr–Cl | 3.631 | 1 | 0.0056 | 0.0111 | 0.0203 | 0.0299 | 0.0445 | 0.0592 | 39% |
| Fr–Cl | 3.638 | 1 | 0.0046 | 0.0095 | 0.0172 | 0.0253 | 0.0376 | 0.0499 | 25% |
| Fr–Cl | 3.638 | 1 | 0.0048 | 0.0102 | 0.0187 | 0.0275 | 0.0410 | 0.0544 | 28% |
| Fr–Cl | 3.638 | 1 | 0.0056 | 0.0109 | 0.0200 | 0.0295 | 0.0438 | 0.0583 | 39% |
| Fr–Cl | 3.643 | 1 | 0.0057 | 0.0113 | 0.0207 | 0.0305 | 0.0454 | 0.0604 | 38% |
| Fr–Cl | 3.646 | 1 | 0.0046 | 0.0095 | 0.0173 | 0.0255 | 0.0378 | 0.0503 | 25% |
| Fr–Cl | 3.648 | 1 | 0.0045 | 0.0091 | 0.0165 | 0.0242 | 0.0359 | 0.0477 | 23% |
| Fr–Cl | 3.653 | 1 | 0.0055 | 0.0105 | 0.0192 | 0.0283 | 0.0421 | 0.0559 | 35% |
| Fr–Cl | 3.655 | 1 | 0.0056 | 0.0108 | 0.0197 | 0.0290 | 0.0431 | 0.0573 | 33% |
| Fr–Cl | 3.660 | 1 | 0.0046 | 0.0092 | 0.0167 | 0.0246 | 0.0365 | 0.0485 | 22% |
| Fr–Cl | 3.667 | 1 | 0.0055 | 0.0107 | 0.0196 | 0.0289 | 0.0429 | 0.0571 | 33% |
| Fr–Cl | 3.668 | 1 | 0.0054 | 0.0104 | 0.0189 | 0.0277 | 0.0413 | 0.0548 | 33% |
| Mn–Mn | 2.808 | 2 | 0.0034 | 0.0044 | 0.0069 | 0.0097 | 0.0142 | 0.0187 | 52% |
| Fr–Mn | 4.403 | 1 | 0.0034 | 0.0072 | 0.0132 | 0.0195 | 0.0290 | 0.0386 | 39% |
| Fr–Mn | 4.409 | 1 | 0.0036 | 0.0082 | 0.0151 | 0.0223 | 0.0333 | 0.0442 | 40% |
| Fr–Mn | 4.410 | 1 | 0.0033 | 0.0069 | 0.0126 | 0.0185 | 0.0275 | 0.0365 | 37% |
| Fr–Mn | 4.412 | 1 | 0.0035 | 0.0074 | 0.0135 | 0.0199 | 0.0296 | 0.0394 | 38% |
| Fr–Mn | 4.416 | 1 | 0.0037 | 0.0085 | 0.0158 | 0.0233 | 0.0347 | 0.0461 | 38% |
| Fr–Mn | 4.426 | 1 | 0.0037 | 0.0085 | 0.0159 | 0.0235 | 0.0350 | 0.0465 | 39% |
| Fr–Mn | 4.427 | 1 | 0.0037 | 0.0082 | 0.0152 | 0.0225 | 0.0335 | 0.0445 | 35% |
| Fr–Mn | 4.436 | 1 | 0.0036 | 0.0078 | 0.0143 | 0.0211 | 0.0314 | 0.0418 | 36% |
| Fr–Mn | 4.437 | 1 | 0.0035 | 0.0075 | 0.0138 | 0.0203 | 0.0301 | 0.0401 | 37% |
| Fr–Mn | 4.437 | 1 | 0.0038 | 0.0087 | 0.0162 | 0.0240 | 0.0357 | 0.0475 | 36% |
| Fr–Mn | 4.438 | 1 | 0.0037 | 0.0084 | 0.0155 | 0.0229 | 0.0341 | 0.0454 | 35% |
| Fr–Mn | 4.449 | 1 | 0.0034 | 0.0072 | 0.0133 | 0.0196 | 0.0291 | 0.0387 | 34% |

Where a shell is narrow, a measurement sees its thermal σ² and the static variance of its lengths added together. By kind, and split at any gap of over 0.2 Å, these are:

| Pair | Contacts in the primitive cell | Mean length (Å) | Static variance (Å²) | Thermal σ² at 20 K (Å²) | At 300 K | Range of lengths (Å) | Range of σ² at 300 K |
| --- | --- | --- | --- | --- | --- | --- | --- |
| Mn–Cl | 12 | 2.358 | 0.0000 | 0.0031 | 0.0059 | 2.355 to 2.361 | 0.0058 to 0.0060 |
| Fr–Cl | 24 | 3.636 | 0.0003 | 0.0051 | 0.0271 | 3.609 to 3.668 | 0.0229 to 0.0308 |
| Mn–Mn | 2 | 2.808 | 0.0000 | 0.0034 | 0.0097 | 2.808 to 2.808 | 0.0097 to 0.0097 |
| Fr–Mn | 12 | 4.425 | 0.0002 | 0.0036 | 0.0214 | 4.403 to 4.449 | 0.0185 to 0.0240 |

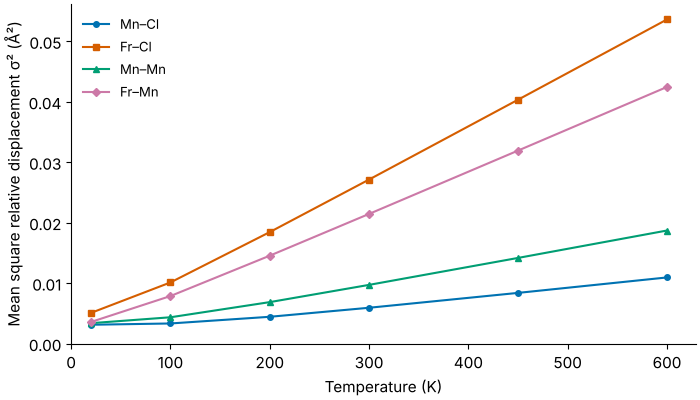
The mean σ² of each kind of near contact in S46. A stiff bond has a small value that rises slowly.

### Pair distribution

Every pair within 13.5 Å adds a Gaussian of variance σ² at its distance. With ρᵢⱼ(r) the pairs of two elements per Å and per atom, each counted from both of its atoms, ρ the atoms per Å³ and w an element's weight, G(r) = Σ wᵢ·wⱼ·ρᵢⱼ(r)/(⟨w⟩²·r) − 4πr·ρ. Here ρ = 1/25.694. For X-rays w is taken as the atomic number. At 300 K, in 1/Å²:

| r (Å) | X-rays |
| --- | --- |
| 1.20 | −0.59 |
| 1.30 | −0.64 |
| 1.40 | −0.68 |
| 1.50 | −0.73 |
| 1.60 | −0.78 |
| 1.70 | −0.83 |
| 1.80 | −0.88 |
| 1.90 | −0.93 |
| 2.00 | −0.98 |
| 2.10 | −1.02 |
| 2.20 | −0.80 |
| 2.30 | 0.51 |
| 2.40 | 0.61 |
| 2.50 | −0.86 |
| 2.60 | −1.22 |
| 2.70 | −1.13 |
| 2.80 | −1.03 |
| 2.90 | −1.20 |
| 3.00 | −1.39 |
| 3.10 | −1.34 |
| 3.20 | −0.93 |
| 3.30 | −0.14 |
| 3.40 | 0.89 |
| 3.50 | 2.03 |
| 3.60 | 2.76 |
| 3.70 | 2.29 |
| 3.80 | 0.83 |
| 3.90 | −0.58 |
| 4.00 | −1.35 |
| 4.10 | −1.49 |
| 4.20 | −0.98 |
| 4.30 | 0.11 |
| 4.40 | 0.98 |
| 4.50 | 0.92 |
| 4.60 | 0.26 |
| 4.70 | −0.37 |
| 4.80 | −0.45 |
| 4.90 | 0.40 |
| 5.00 | 1.44 |
| 5.10 | 1.49 |
| 5.20 | 0.43 |
| 5.30 | −0.76 |
| 5.40 | −1.33 |
| 5.50 | −1.25 |
| 5.60 | −0.85 |
| 5.70 | −0.25 |
| 5.80 | 0.83 |
| 5.90 | 2.17 |
| 6.00 | 2.85 |
| 6.10 | 2.27 |
| 6.20 | 0.90 |
| 6.30 | −0.26 |
| 6.40 | −0.61 |
| 6.50 | −0.40 |
| 6.60 | −0.20 |
| 6.70 | −0.37 |
| 6.80 | −0.86 |
| 6.90 | −1.27 |
| 7.00 | −1.10 |
| 7.10 | −0.32 |
| 7.20 | 0.45 |
| 7.30 | 0.35 |
| 7.40 | −0.67 |
| 7.50 | −1.77 |
| 7.60 | −2.32 |
| 7.70 | −2.38 |
| 7.80 | −2.17 |
| 7.90 | −1.69 |
| 8.00 | −0.83 |

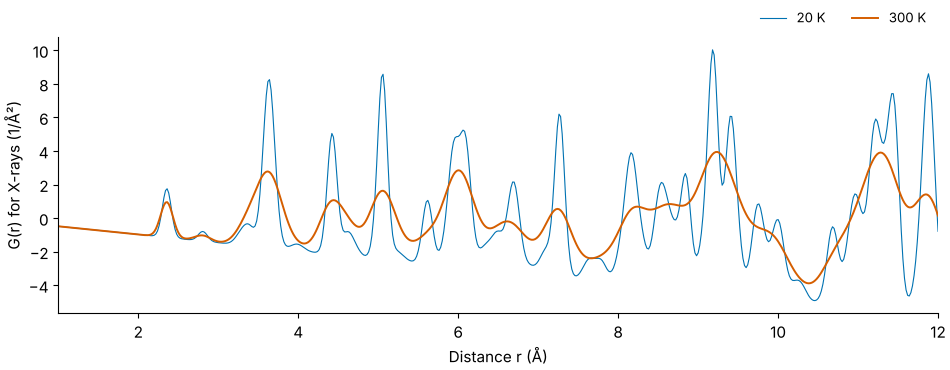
The reduced pair distribution function of S46 at 20 and 300 K, weighted for X-rays. The peaks' widths come from harmonic vibration alone, with no instrument's blur.

### Kinetic energies and isotopes

An atom's kinetic energy K is half of its share of every mode's energy, and its mean force constant is its mass times its mean square angular frequency. K exceeds the classical 3kT/2 by an amount that, when hot, goes as the force constant over the mass, so among one element's sites the stiffest draws the heavy isotopes most. Modes too soft to count elsewhere are given their classical energy here. For a nominal isotope one unit heavier than the element's mean mass m, whether or not it has one, ln β = (K/kT − 3/2)/(m + 1), to first order in the mass. For the first site below at 300 K that is (41.405/25.852 − 1.5)/(35.45 + 1) = 2.79×10⁻³. Between two phases at equilibrium the difference of their 1000 ln β is the vibrational part of the fractionation, per thousand. In the heaviest elements the nucleus's size matters more.

| Element | Atoms | Nearest neighbour (Å) | K at 20 K (meV) | K at 300 K | K at 600 K | Force constant (N/m) | 1000 ln β at 300 K | At 600 K |
| --- | --- | --- | --- | --- | --- | --- | --- | --- |
| Cl | 1 | 2.356 | 16.584 | 41.405 | 78.888 | 75 | 2.79 | 0.71 |
| Cl | 1 | 2.360 | 16.461 | 41.372 | 78.871 | 74 | 2.75 | 0.70 |
| Cl | 1 | 2.355 | 16.566 | 41.401 | 78.886 | 75 | 2.78 | 0.71 |
| Cl | 1 | 2.357 | 16.525 | 41.396 | 78.883 | 75 | 2.78 | 0.70 |
| Cl | 1 | 2.356 | 16.523 | 41.395 | 78.883 | 75 | 2.78 | 0.70 |
| Cl | 1 | 2.361 | 16.470 | 41.371 | 78.870 | 74 | 2.75 | 0.70 |
| Mn | 1 | 2.355 | 19.772 | 42.537 | 79.472 | 168 | 2.60 | 0.66 |
| Mn | 1 | 2.355 | 19.770 | 42.534 | 79.470 | 168 | 2.60 | 0.66 |
| Fr | 1 | 3.609 | 4.733 | 38.957 | 77.646 | 32 | 0.03 | 0.01 |
| Fr | 1 | 3.616 | 4.761 | 38.959 | 77.647 | 32 | 0.03 | 0.01 |

## Limits

As a test, six supercells were drawn from the harmonic phonons' own distribution of displacements, with zero-point motion. This is the rms force that the harmonic constants miss in them, as a share of the whole, at the first of 100, 300 and 600 K where it passes 40%. A large share need not shift an element's mean frequency much.

| T (K) | All atoms of S46 | Cl | Mn | Fr |
| --- | --- | --- | --- | --- |
| 300 | 29% | 28% | 28% | 42% |
| 600 | 41% | 40% | 39% | 53% |

The motion is harmonic, so the peaks are symmetric. These values have no error bar of their own. For these phonons DFT's structure of S46 was relaxed afresh in PET-MAD, which changed it by −10.4% in volume and up to 0.12 Å in an atom's place. The phonons are those of the result, which can differ from the search's structure too. The potential has no spins, so magnetic order, its heat capacity and its coupling to the lattice are left out. In S46 41% of the rms force at 600 K isn't harmonic, so its values at that temperature and above are rough. For Fr in S46 42% of the rms force isn't harmonic at 300 K, so that element's motion is rough from there. No separate long-range electric term is added to the phonons, so the splitting of longitudinal from transverse optical modes is missing at Γ and rough near it. No neutron scattering length is tabulated for Fr in pymatgen, so no G(r) is given for neutrons.


Relaxed in PET-MAD, S46 has the same structure as S5, with no atom over 0.03 Å from its counterpart. So these values are that one
  structure's, and can't tell those polymorphs apart.